# The orderings of Al5Bi2Cl21 on framework F2

The nominal charges in Al5Bi2Cl21 are Al +3, Bi +3 and Cl -1. This lists ways in which its elements can be arranged on one framework, each relaxed, atoms and cell together. These energies come from a learned interatomic potential, not from DFT, and are for static structures at zero pressure.

Framework F2 was taken from state S2. In its cell of 56 atoms, Al and Bi share sites, which gives 1001 arrangements. With the shared sites taken as alike it has space group P-1, and 14 symmetry operations map the cell on itself. Symmetry leaves 82 distinct ones, and all were relaxed.

The mean cell, in Å and degrees: a 10.749, b 10.348, c 13.098, α 99.8, β 97.9, γ 99.9
Its other atoms, in fractional coordinates:
Cl 0.914 0.074 0.402
Cl 0.094 0.923 0.597
Cl 0.230 0.496 0.883
Cl 0.017 0.770 0.249
Cl 0.654 0.765 0.247
Cl 0.984 0.234 0.751
Cl 0.488 0.363 0.546
Cl 0.659 0.210 0.741
Cl 0.913 0.520 0.895
Cl 0.582 0.052 0.391
Cl 0.230 0.048 0.388
Cl 0.557 0.517 0.893
Cl 0.065 0.651 0.693
Cl 0.341 0.232 0.751
Cl 0.484 0.796 0.034
Cl 0.160 0.336 0.535
Cl 0.801 0.343 0.537
Cl 0.126 0.803 0.037
Cl 0.631 0.939 0.835
Cl 0.801 0.779 0.026
Cl 0.056 0.080 0.175
Cl 0.727 0.623 0.678
Cl 0.373 0.626 0.678
Cl 0.694 0.089 0.177
Cl 0.203 0.227 0.979
Cl 0.365 0.059 0.165
Cl 0.627 0.374 0.323
Cl 0.301 0.910 0.821
Cl 0.944 0.919 0.826
Cl 0.270 0.375 0.319
Cl 0.773 0.510 0.119
Cl 0.942 0.347 0.308
Cl 0.198 0.659 0.467
Cl 0.873 0.200 0.966
Cl 0.513 0.200 0.965
Cl 0.839 0.660 0.462
Cl 0.337 0.789 0.258
Cl 0.516 0.635 0.453
Cl 0.771 0.951 0.610
Cl 0.447 0.484 0.106
Cl 0.085 0.488 0.109
Cl 0.413 0.945 0.607
The shared sites:
1 0.811 0.075 0.788
2 0.475 0.072 0.786
3 0.382 0.360 0.928
4 0.048 0.360 0.930
5 0.953 0.645 0.072
6 0.619 0.642 0.070
7 0.521 0.926 0.212
8 0.188 0.925 0.213
9 0.759 0.212 0.358
10 0.242 0.785 0.643
11 0.097 0.211 0.354
12 0.668 0.500 0.500
13 0.333 0.499 0.499
14 0.906 0.787 0.645

Each line gives the elements on the shared sites in that order, the space group before relaxing if it isn't P1, the number of arrangements that symmetry makes the same as this one, the relaxed volume in Å³/atom, and the energy in meV per atom above the lowest state of Al5Bi2Cl21 that the search found. 

Al Al Al Al Al Bi Al Al Bi Al Al Bi Al Bi, ×14, 24.75, +9.4
Bi Al Bi Al Al Bi Al Al Al Al Bi Al Al Al, ×14, 24.94, +4.2
Bi Al Al Al Al Bi Al Al Al Bi Al Al Bi Al, ×14, 24.95, +5.9
Al Al Al Al Al Bi Al Al Bi Al Al Al Bi Bi, ×14, 24.74, +5.3
Al Al Bi Al Al Bi Al Al Al Bi Al Bi Al Al, ×14, 24.86, +5.7
Bi Al Al Al Al Bi Al Al Al Bi Al Bi Al Al, ×14, 24.79, +4.5
Al Al Al Al Al Bi Al Al Al Al Bi Bi Bi Al, ×14, 24.96, +4.8
Bi Al Al Al Al Al Al Al Al Bi Al Bi Bi Al, ×14, 24.66, +2.5
Al Al Al Al Al Al Al Al Bi Bi Al Bi Al Bi, ×14, 24.65, +3.7
Al Bi Bi Al Al Al Al Al Bi Al Al Bi Al Al, P-1, ×7, 24.54, +4.2
Al Al Al Al Al Bi Al Bi Al Bi Al Bi Al Al, P-1, ×7, 24.69, +2.6
Bi Al Al Al Al Bi Al Al Al Al Al Bi Bi Al, ×14, 24.98, +4.3
Al Al Al Al Al Bi Al Al Al Bi Bi Bi Al Al, ×14, 24.63, +3.6
Al Al Al Al Al Bi Al Al Bi Bi Al Al Al Bi, ×14, 24.94, +5.4
Al Al Bi Al Al Bi Al Al Al Al Al Bi Bi Al, P-1, ×7, 25.00, +7.2
Al Al Al Al Al Bi Al Al Bi Bi Al Bi Al Al, ×14, 24.60, +2.7
Al Al Al Al Bi Bi Al Al Al Al Al Bi Bi Al, P-1, ×7, 25.02, +4.6
Al Al Al Bi Al Bi Al Al Al Bi Al Bi Al Al, P-1, ×7, 24.89, +4.4
Al Bi Al Al Al Bi Al Al Al Bi Al Al Bi Al, ×14, 24.84, +10.0
Al Al Al Al Al Al Al Al Bi Bi Al Bi Bi Al, P-1, ×7, 24.62, +1.1
Al Al Al Bi Al Bi Al Al Al Bi Al Al Bi Al, ×14, 24.98, +7.7
Al Bi Al Al Al Bi Al Al Al Bi Al Bi Al Al, ×14, 24.55, +2.5
Al Al Bi Al Al Bi Al Al Al Al Al Bi Al Bi, P-1, ×7, 24.71, +4.8
Al Bi Al Al Al Al Al Al Al Bi Al Bi Bi Al, ×14, 24.64, +3.3
Bi Al Al Al Al Bi Al Al Al Al Al Bi Al Bi, ×14, 24.82, +7.1
Bi Al Al Al Al Bi Al Al Al Bi Al Al Al Bi, ×14, 24.89, +4.7
Al Al Bi Al Al Bi Al Al Al Bi Al Al Al Bi, ×14, 24.95, +6.8
Al Al Al Al Al Bi Al Al Bi Al Al Bi Bi Al, ×14, 24.85, +4.8
Al Al Al Al Bi Bi Al Al Al Bi Al Bi Al Al, ×14, 24.97, +4.4
Bi Al Bi Al Al Al Al Al Bi Al Al Bi Al Al, ×14, 24.87, +6.0
Al Al Bi Al Al Al Al Al Al Bi Al Bi Al Bi, ×14, 24.84, +3.4
Bi Al Al Al Al Al Al Al Al Bi Al Bi Al Bi, ×14, 24.54, +3.1
Al Al Al Al Al Al Al Al Al Al Bi Bi Bi Bi, P-1, ×7, 24.61, 0.0
Al Al Al Al Al Bi Al Al Al Al Bi Bi Al Bi, ×14, 24.88, +4.9
Al Al Al Al Bi Bi Al Al Al Bi Al Al Bi Al, P-1, ×7, 24.48, +3.9
Bi Al Al Al Al Al Al Al Bi Al Al Bi Al Bi, P-1, ×7, 24.62, +12.0
Al Al Bi Al Al Al Al Al Bi Al Al Bi Al Bi, ×14, 24.97, +8.2
Al Bi Al Al Al Al Al Al Bi Bi Al Bi Al Al, ×14, 24.79, +3.5
Bi Al Al Al Al Bi Al Al Al Al Bi Al Bi Al, P-1, ×7, 25.20, +5.6
Bi Al Bi Al Al Bi Al Al Al Bi Al Al Al Al, ×14, 24.70, +6.1
Al Al Al Al Al Bi Al Al Al Bi Al Bi Bi Al, ×14, 24.62, +2.3
Al Al Al Al Bi Bi Al Al Bi Al Al Bi Al Al, ×14, 24.90, +6.5
Al Al Bi Al Al Bi Al Al Al Al Bi Bi Al Al, ×14, 25.00, +7.4
Bi Al Bi Al Al Al Al Al Al Bi Al Bi Al Al, ×14, 24.61, +3.7
Al Al Al Al Al Al Al Al Bi Bi Bi Al Al Bi, P-1, ×7, 24.78, +3.7
Al Bi Al Al Al Bi Al Al Bi Bi Al Al Al Al, ×14, 24.95, +6.1
Al Bi Al Al Al Bi Al Al Bi Al Al Bi Al Al, ×14, 24.56, +3.3
Al Al Al Al Bi Bi Al Al Bi Bi Al Al Al Al, ×14, 25.02, +4.4
Al Bi Al Al Al Al Al Al Bi Al Al Bi Bi Al, ×14, 24.75, +2.7
Bi Al Al Al Al Bi Al Al Al Bi Bi Al Al Al, ×14, 25.00, +4.5
Al Al Al Al Al Bi Al Al Bi Al Bi Al Al Bi, ×14, 24.93, +4.8
Bi Al Bi Al Al Bi Al Al Al Al Al Bi Al Al, ×14, 24.72, +2.9
Al Bi Al Al Al Bi Al Al Bi Al Al Al Bi Al, ×14, 24.80, +4.2
Al Al Al Al Bi Al Al Al Bi Bi Al Bi Al Al, ×14, 24.76, +3.1
Bi Al Bi Al Al Al Al Al Al Al Al Bi Bi Al, ×14, 24.93, +4.8
Bi Al Al Al Bi Bi Al Al Al Al Al Bi Al Al, ×14, 24.84, +4.4
Bi Bi Al Al Al Bi Al Al Al Bi Al Al Al Al, ×14, 24.80, +4.6
Bi Al Al Al Al Al Al Al Bi Bi Al Bi Al Al, ×14, 24.54, +5.1
Al Bi Bi Al Al Bi Al Al Al Bi Al Al Al Al, P-1, ×7, 24.68, +12.2
Al Al Bi Al Al Al Al Al Bi Bi Al Bi Al Al, ×14, 24.85, +4.2
Bi Al Al Al Al Al Bi Al Al Bi Al Bi Al Al, ×14, 24.74, +5.3
Bi Al Al Al Al Al Al Al Bi Bi Al Al Bi Al, P-1, ×7, 24.70, +2.8
Bi Al Bi Al Al Al Al Al Al Al Al Bi Al Bi, ×14, 24.79, +6.1
Bi Al Al Bi Al Bi Al Al Al Bi Al Al Al Al, P-1, ×7, 24.80, +3.4
Al Bi Bi Al Al Al Al Al Al Bi Al Bi Al Al, ×14, 24.71, +5.7
Al Al Bi Al Al Bi Al Al Bi Bi Al Al Al Al, P-1, ×7, 24.90, +5.8
Al Al Al Al Al Bi Al Al Al Al Al Bi Bi Bi, ×14, 24.62, +3.0
Bi Bi Al Al Al Al Al Al Al Bi Al Bi Al Al, ×14, 24.62, +2.1
Bi Al Al Al Al Bi Al Al Bi Bi Al Al Al Al, ×14, 24.63, +2.7
Bi Al Al Al Al Bi Al Al Bi Al Al Bi Al Al, P-1, ×7, 24.45, +2.5
Al Al Bi Al Al Bi Al Al Bi Al Al Bi Al Al, ×14, 24.92, +9.8
Al Al Al Al Al Bi Al Al Al Bi Al Al Bi Bi, ×14, 24.60, +2.7
Bi Al Al Al Al Bi Al Al Al Al Bi Al Al Bi, P-1, ×7, 25.13, +5.3
Al Al Bi Al Bi Al Al Al Al Bi Al Bi Al Al, ×14, 24.85, +4.2
Bi Al Al Al Al Al Al Al Bi Al Al Bi Bi Al, ×14, 24.86, +5.1
Al Al Al Al Al Al Al Al Al Bi Al Bi Bi Bi, P-1, ×7, 24.63, +0.4
Bi Bi Al Al Al Bi Al Al Al Al Al Bi Al Al, P-1, ×7, 24.51, +0.8
Bi Al Al Al Bi Bi Al Al Al Bi Al Al Al Al, ×14, 24.86, +4.7
Bi Al Al Al Al Bi Al Al Bi Al Al Al Bi Al, ×14, 24.64, +1.9
Al Al Al Al Al Bi Al Al Bi Bi Bi Al Al Al, P-1, ×7, 24.94, +4.1
Al Al Bi Al Bi Bi Al Al Al Bi Al Al Al Al, ×14, 24.79, +4.5
Al Al Al Al Al Bi Al Al Al Bi Al Bi Al Bi, ×14, 24.60, +2.5

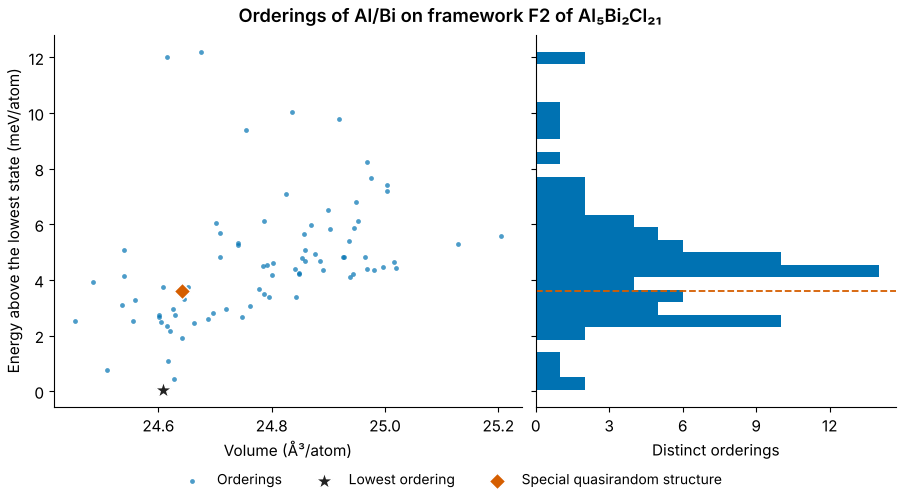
The 82 distinct orderings of Al/Bi in the 56-atom cell of framework F2 lie from 0.0 to +12.2 meV/atom once relaxed. The special quasirandom structure lies at +3.6. The mean over all arrangements is +4.7.
